# The search for the structures of K3TaNbRuO9 (part 1 of 2)

The nominal charges in K3TaNbRuO9 are K +1, Ta +5, Nb +5, Ru +5 and O -2. A search relaxed 29757 starts, in cells of up to 60 atoms, and found 2716 distinct states, numbered from the lowest. These energies come from a learned interatomic potential, not from DFT, and are for static structures at zero pressure. They are in meV per atom above the lowest state. A structure is given by its space group, its conventional cell in Å and degrees, and one atom of each site, with its Wyckoff position and fractional coordinates. Wave vectors and meshes refer to the primitive cell that was calculated, which isn't always the one printed. An atom's neighbours are those within 1.2 times the distance of its nearest, with each distance scaled by the two atoms' covalent radii, and any within the sum of those radii.

## The course of the search

Of the states, 997 lie within 5 meV/atom of the lowest, 1252 within 10, 1284 within 25, 1325 within 50 and 1793 within 100. After the first search, 3 more lineages each began from starts of their own, and then all were merged. Before the merger the first search ended at +0.5 meV/atom, and the others at +0.5, +0.5 and +0.5. No start reached the lowest state directly: it came from changing or reordering another. Within 50 meV/atom of it, starts reached 1313 states, 807 of them only once and 181 twice. By the Chao1 estimate about 1787 more in that range were missed.

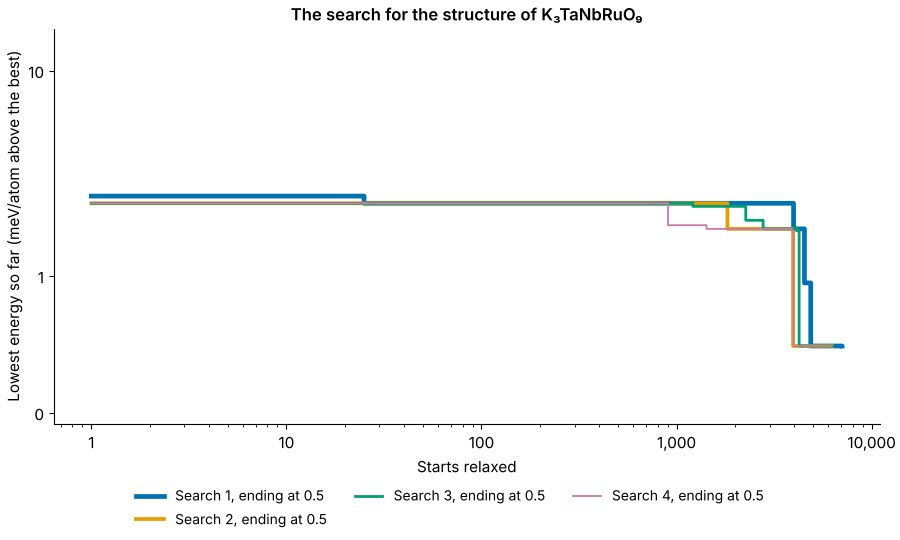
The lowest energy against the number of starts in 4 independent searches, which ended at 0.5, 0.5, 0.5 and 0.5 meV/atom above the lowest state. They were then merged, and 3,960 more starts, not shown, lowered it by 0.5 meV/atom. The energy axis is linear up to 1 meV/atom and logarithmic above.

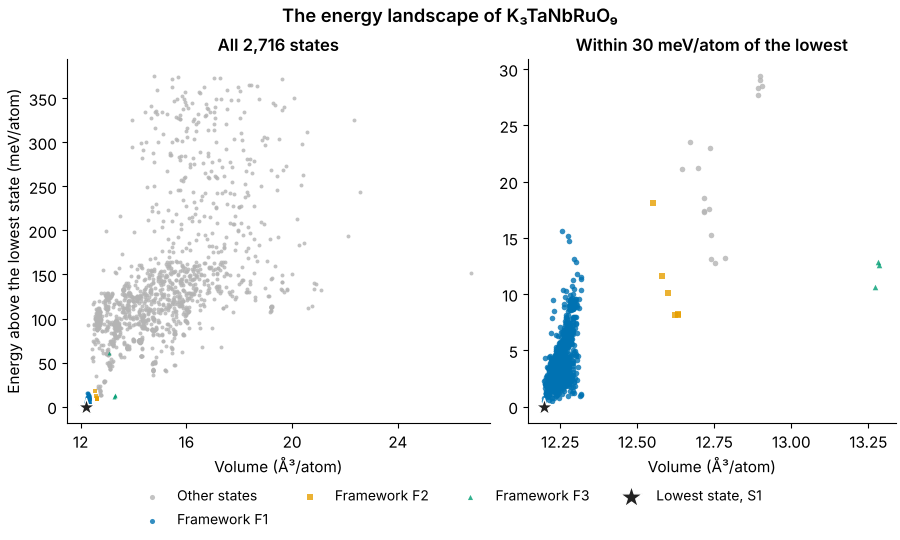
The energy and volume of the 2,716 states that the search relaxed fully, of which 1,289 lie within 30 meV/atom of the lowest. The lowest, S1, has space group P21/m and 12.20 Å³/atom. Only the lower starts were followed to the end, so high states are under-counted. A framework's colour marks any state that loosely matches its geometry, in a cell of any size.

## The low-lying structures

S1, with 60 atoms in the cell that was calculated:
P21/m; a 6.819, b 5.561, c 19.303, α 90.0, β 90.2, γ 90.0
K 2e 0.832 0.250 0.957
K 2e 0.501 0.750 0.376
K 2e 0.171 0.250 0.293
K 2e 0.837 0.750 0.211
K 2e 0.504 0.250 0.128
K 2e 0.834 0.250 0.459
Ta 2e 0.000 0.750 0.872
Ta 2e 0.331 0.250 0.959
Nb 2e 0.339 0.750 0.211
Nb 2e 0.331 0.250 0.458
Ru 2e 0.675 0.250 0.295
Ru 2e 0.996 0.750 0.374
O 2e 0.171 0.750 0.293
O 2e 0.168 0.250 0.042
O 2b 0.500 0.500 0.000
O 4f 0.163 0.000 0.916
O 4f 0.174 0.999 0.169
O 2e 0.505 0.750 0.127
O 4f 0.836 0.500 0.335
O 4f 0.512 0.006 0.254
O 2e 0.839 0.250 0.211
O 2e 0.167 0.250 0.541
O 2d 0.500 0.500 0.500
O 4f 0.161 0.994 0.416
O 2e 0.500 0.750 0.624
K has 12 O at 2.75–2.83 Å; Ta has 6 O at 1.94–2.01 Å; Nb has 6 O at 1.95–2.02 Å; Ru has 6 O at 1.92–1.98 Å.
Volume 12.20 Å³/atom. Energy 0.0 meV/atom.
By those neighbours, the K polyhedra share corners and faces with one another and form a three-dimensional network; the Ta polyhedra share corners with one another and form sheets; the Nb polyhedra share corners with one another and form isolated groups and chains; the Ru polyhedra share corners with one another and form chains. All the bonds between cations and anions together form a three-dimensional network.

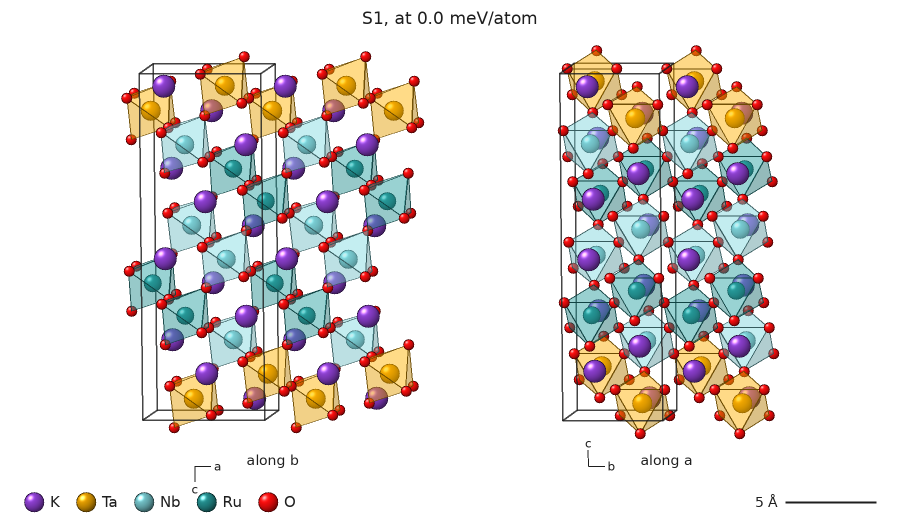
S1, at 0.0 meV/atom, seen along b (left) and along a (right), with its conventional cell outlined. Polyhedra are drawn round Ta, Nb and Ru, and the bonds of K are left out.

S2, with 60 atoms in the cell that was calculated:
P21; a 6.824, b 5.568, c 19.305, α 90.0, β 90.1, γ 90.0
K 2a 0.499 0.502 0.374
K 2a 0.170 0.001 0.793
K 2a 0.836 0.502 0.710
K 2a 0.168 0.502 0.543
K 2a 0.501 0.501 0.876
K 2a 0.165 0.501 0.041
Ta 2a 0.995 0.504 0.374
Ta 2a 0.335 0.004 0.457
Nb 2a 0.663 0.005 0.792
Nb 2a 0.000 0.504 0.877
Ru 2a 0.666 0.004 0.290
Ru 2a 0.341 0.001 0.960
O 2a 0.837 0.999 0.710
O 2a 0.831 0.500 0.458
O 2a 0.164 0.750 0.415
O 2a 0.827 0.248 0.331
O 2a 0.828 0.753 0.332
O 2a 0.502 0.747 0.751
O 2a 0.163 0.251 0.415
O 2a 0.500 0.001 0.373
O 2a 0.500 0.251 0.500
O 2a 0.503 0.253 0.751
O 2a 0.825 0.000 0.208
O 2a 0.837 0.499 0.958
O 2a 0.177 0.754 0.919
O 2a 0.840 0.249 0.834
O 2a 0.840 0.747 0.835
O 2a 0.178 0.242 0.919
O 2a 0.505 0.000 0.876
O 2a 0.500 0.250 0.000
K has 12 O at 2.75–2.82 Å; Ta has 6 O at 1.96–2.01 Å; Nb has 6 O at 1.92–2.07 Å; Ru has 6 O at 1.91–2.00 Å.
Volume 12.22 Å³/atom. Energy +0.5 meV/atom.
By those neighbours, the K polyhedra share corners and faces with one another and form a three-dimensional network; the Ta polyhedra share corners with one another and form sheets; the Nb polyhedra share corners with one another and form chains; the Ru polyhedra share corners with one another and form isolated groups and chains. All the bonds between cations and anions together form a three-dimensional network.

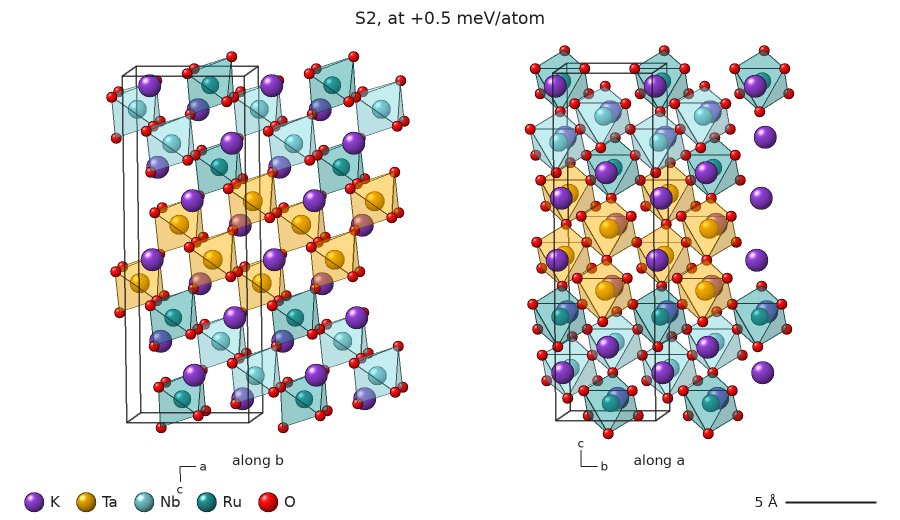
S2, at +0.5 meV/atom, seen along b (left) and along a (right), with its conventional cell outlined. Polyhedra are drawn round Ta, Nb and Ru, and the bonds of K are left out.

S3, with 30 atoms in the cell that was calculated:
P21/m; a 6.819, b 5.560, c 9.654, α 90.0, β 90.2, γ 90.0
K 2e 0.168 0.250 0.086
K 2e 0.502 0.750 0.252
K 2e 0.836 0.250 0.417
Ta 2e 0.665 0.250 0.087
Nb 2e 0.005 0.750 0.252
Ru 2e 0.339 0.250 0.421
O 2b 0.500 0.000 0.000
O 4f 0.824 0.506 0.662
O 2e 0.830 0.250 0.914
O 4f 0.161 0.499 0.832
O 2e 0.835 0.750 0.417
O 2d 0.500 0.000 0.500
O 2e 0.496 0.750 0.748
K has 12 O at 2.75–2.83 Å; Ta has 6 O at 1.94–2.02 Å; Nb has 6 O at 1.96–2.01 Å; Ru has 6 O at 1.93–1.99 Å.
Volume 12.20 Å³/atom. Energy +0.5 meV/atom.
By those neighbours, the K polyhedra share corners and faces with one another and form a three-dimensional network; the Ta polyhedra share corners with one another and form chains; no two Nb share an anion; the Ru polyhedra share corners with one another and form chains. All the bonds between cations and anions together form a three-dimensional network.

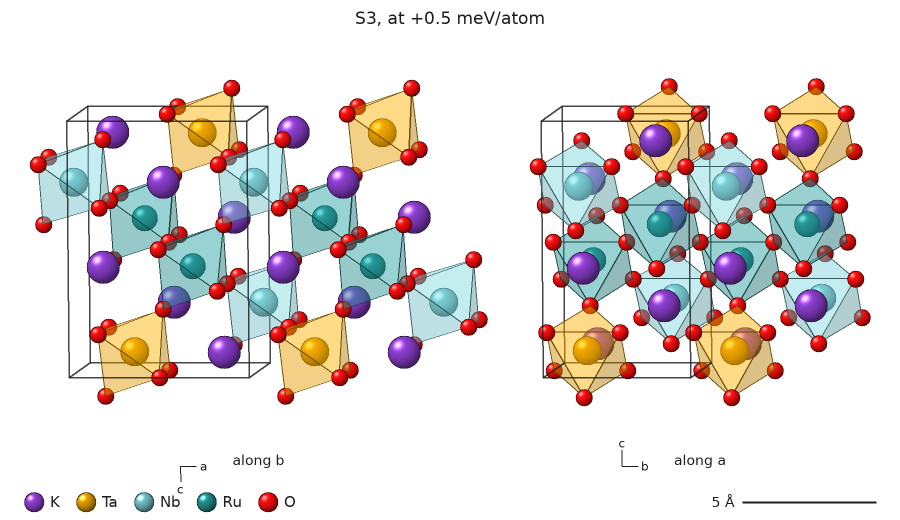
S3, at +0.5 meV/atom, seen along b (left) and along a (right), with its conventional cell outlined. Polyhedra are drawn round Ta, Nb and Ru, and the bonds of K are left out.

S4, with 60 atoms in the cell that was calculated:
P1; a 5.564, b 6.822, c 19.306, α 90.2, β 90.1, γ 90.1
K 0.499 0.834 0.583
K 0.001 0.500 0.002
K 0.501 0.171 0.919
K 0.000 0.838 0.836
K 0.500 0.505 0.753
K 0.999 0.170 0.668
K 0.502 0.834 0.084
K 0.000 0.498 0.498
K 0.500 0.164 0.415
K 0.001 0.828 0.332
K 0.502 0.499 0.249
K 0.002 0.166 0.166
Ta 0.496 0.335 0.585
Ta 0.000 0.342 0.837
Ta 0.997 0.674 0.667
Ta 0.499 0.004 0.754
Nb 0.995 0.006 0.498
Nb 0.499 0.332 0.084
Nb 0.496 0.665 0.415
Nb 0.000 0.671 0.168
Ru 0.501 0.675 0.921
Ru 0.001 0.996 0.000
Ru 0.001 0.325 0.330
Ru 0.502 0.004 0.251
O 0.002 0.169 0.918
O 0.501 0.167 0.667
O 0.251 0.499 0.625
O 0.752 0.162 0.541
O 0.752 0.173 0.794
O 0.254 0.161 0.540
O 0.001 0.504 0.752
O 0.504 0.493 0.498
O 0.252 0.834 0.960
O 0.747 0.510 0.878
O 0.752 0.498 0.625
O 0.256 0.510 0.878
O 0.002 0.831 0.583
O 0.501 0.839 0.836
O 0.250 0.173 0.794
O 0.751 0.836 0.709
O 0.751 0.834 0.960
O 0.251 0.836 0.709
O 0.003 0.159 0.415
O 0.502 0.166 0.166
O 0.254 0.499 0.125
O 0.759 0.159 0.041
O 0.753 0.163 0.290
O 0.247 0.160 0.041
O 0.004 0.499 0.249
O 0.502 0.499 0.001
O 0.255 0.824 0.456
O 0.763 0.485 0.371
O 0.753 0.499 0.125
O 0.249 0.487 0.371
O 0.003 0.833 0.084
O 0.503 0.829 0.332
O 0.252 0.163 0.290
O 0.748 0.838 0.209
O 0.754 0.824 0.456
O 0.258 0.838 0.209
K has 12 O at 2.73–2.85 Å; Ta has 6 O at 1.92–2.04 Å; Nb has 6 O at 1.89–2.11 Å; Ru has 6 O at 1.89–2.00 Å.
Volume 12.21 Å³/atom. Energy +0.6 meV/atom.
By those neighbours, the K polyhedra share corners and faces with one another and form a three-dimensional network; the Ta polyhedra share corners with one another and form sheets; the Nb polyhedra share corners with one another and form chains; the Ru polyhedra share corners with one another and form chains. All the bonds between cations and anions together form a three-dimensional network.

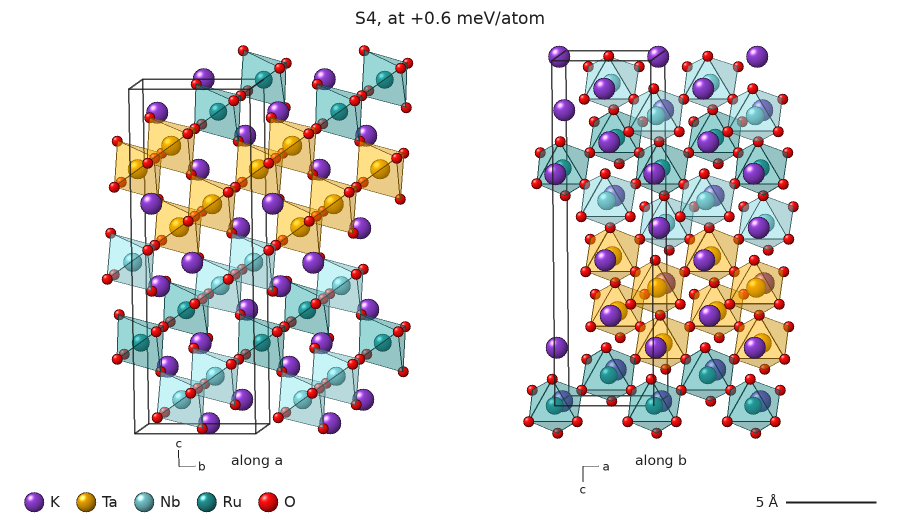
S4, at +0.6 meV/atom, seen along a (left) and along b (right), with its conventional cell outlined. Polyhedra are drawn round Ta, Nb and Ru, and the bonds of K are left out.

S5, with 60 atoms in the cell that was calculated:
Pm; a 6.825, b 5.569, c 19.297, α 90.0, β 90.0, γ 90.0
K 1a 0.832 0.000 0.582
K 1b 0.497 0.500 0.001
K 1a 0.169 0.000 0.919
K 1b 0.835 0.500 0.836
K 1a 0.503 0.000 0.753
K 1b 0.168 0.500 0.667
K 1a 0.832 0.000 0.084
K 1b 0.500 0.500 0.498
K 1a 0.167 0.000 0.415
K 1b 0.832 0.500 0.333
K 1a 0.497 0.000 0.250
K 1b 0.164 0.500 0.167
Ta 1b 0.994 0.500 0.498
Ta 1a 0.330 0.000 0.583
Ta 1b 0.666 0.500 0.667
Ta 1a 0.998 0.000 0.752
Nb 1b 0.335 0.500 0.837
Nb 1a 0.335 0.000 0.084
Nb 1b 0.333 0.500 0.333
Nb 1b 0.675 0.500 0.168
Ru 1a 0.673 0.000 0.920
Ru 1b 0.994 0.500 0.000
Ru 1a 0.667 0.000 0.414
Ru 1a 0.998 0.000 0.252
O 1b 0.170 0.500 0.918
O 1a 0.172 0.000 0.667
O 2c 0.504 0.249 0.625
O 2c 0.169 0.750 0.540
O 2c 0.176 0.749 0.794
O 1b 0.507 0.500 0.752
O 1a 0.506 0.000 0.496
O 2c 0.833 0.250 0.960
O 2c 0.511 0.756 0.879
O 1b 0.837 0.500 0.584
O 1a 0.840 0.000 0.835
O 2c 0.840 0.750 0.710
O 1b 0.166 0.500 0.416
O 1a 0.155 0.000 0.169
O 2c 0.492 0.249 0.125
O 2c 0.155 0.744 0.041
O 2c 0.163 0.752 0.291
O 1b 0.498 0.500 0.249
O 1a 0.495 0.000 0.002
O 2c 0.832 0.248 0.457
O 2c 0.501 0.751 0.374
O 1b 0.827 0.500 0.083
O 1a 0.833 0.000 0.333
O 2c 0.831 0.752 0.209
K has 12 O at 2.74–2.84 Å; Ta has 6 O at 1.94–2.06 Å; Nb has 6 O at 1.93–2.06 Å; Ru has 6 O at 1.92–1.99 Å.
Volume 12.22 Å³/atom. Energy +0.7 meV/atom.
By those neighbours, the K polyhedra share corners and faces with one another and form a three-dimensional network; the Ta polyhedra share corners with one another and form sheets; the Nb polyhedra share corners with one another and form isolated groups and chains; the Ru polyhedra share corners with one another and form isolated groups and chains. All the bonds between cations and anions together form a three-dimensional network.

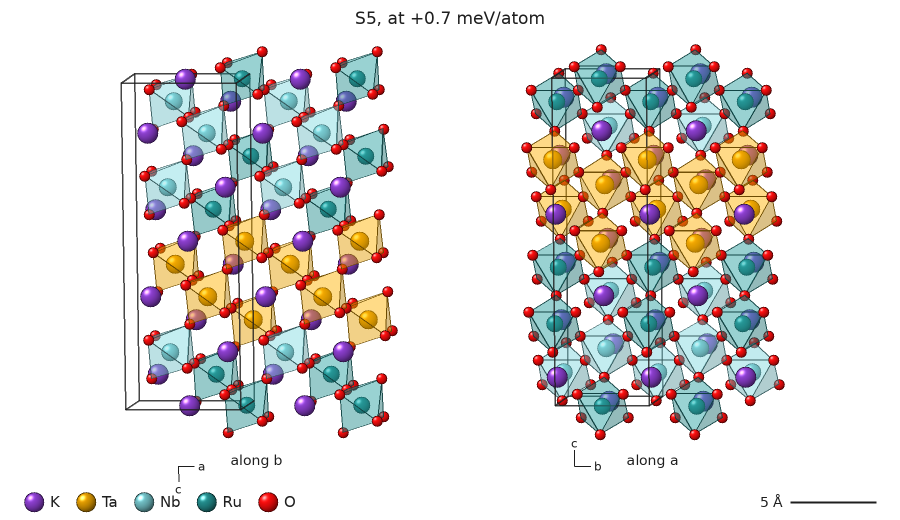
S5, at +0.7 meV/atom, seen along b (left) and along a (right), with its conventional cell outlined. Polyhedra are drawn round Ta, Nb and Ru, and the bonds of K are left out.

S6, with 60 atoms in the cell that was calculated:
P2/m; a 6.819, b 5.560, c 19.307, α 90.0, β 90.2, γ 90.0
K 2n 0.832 0.500 0.334
K 2m 0.833 0.000 0.584
K 1h 0.500 0.500 0.500
K 2m 0.503 0.000 0.251
K 2n 0.831 0.500 0.832
K 2m 0.836 0.000 0.085
K 1e 0.500 0.500 0.000
Ta 1f 0.000 0.500 0.500
Ta 2m 0.334 0.000 0.085
Ta 1b 0.000 0.500 0.000
Nb 2n 0.670 0.500 0.169
Nb 2m 0.335 0.000 0.585
Ru 2m 0.008 0.000 0.252
Ru 2n 0.327 0.500 0.333
O 4o 0.168 0.750 0.292
O 4o 0.844 0.756 0.211
O 4o 0.492 0.255 0.374
O 2m 0.172 0.000 0.168
O 2n 0.503 0.500 0.251
O 4o 0.170 0.751 0.542
O 1g 0.500 0.000 0.500
O 2n 0.836 0.500 0.583
O 2m 0.832 0.000 0.333
O 4o 0.494 0.251 0.873
O 4o 0.169 0.749 0.042
O 1d 0.500 0.000 0.000
O 2n 0.838 0.500 0.085
K has 12 O at 2.75–2.82 Å; Ta has 6 O at 1.96–1.99 Å; Nb has 6 O at 1.95–2.02 Å; Ru has 6 O at 1.93–1.98 Å.
Volume 12.20 Å³/atom. Energy +0.8 meV/atom.
By those neighbours, the K polyhedra share corners and faces with one another and form a three-dimensional network; the Ta polyhedra share corners with one another and form isolated groups and sheets; the Nb polyhedra share corners with one another and form isolated groups; the Ru polyhedra share corners with one another and form chains. All the bonds between cations and anions together form a three-dimensional network.

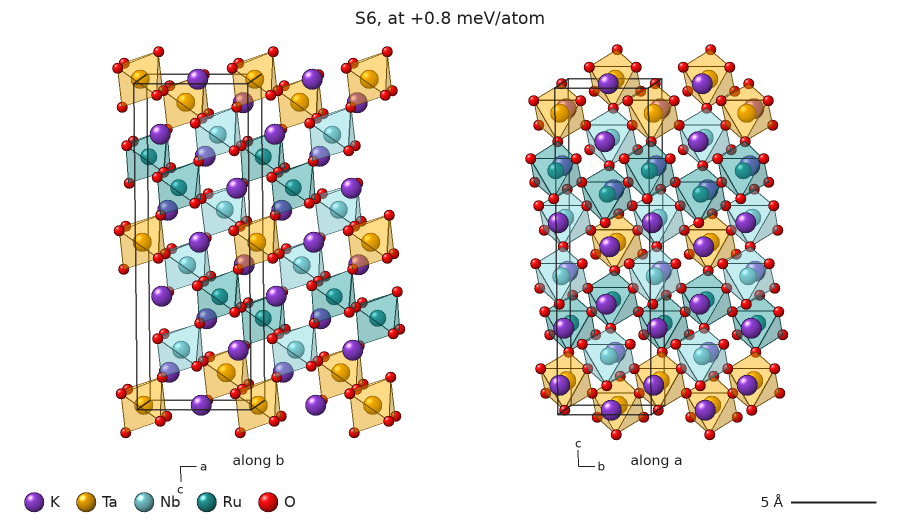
S6, at +0.8 meV/atom, seen along b (left) and along a (right), with its conventional cell outlined. Polyhedra are drawn round Ta, Nb and Ru, and the bonds of K are left out.

S7, with 60 atoms in the cell that was calculated:
P1; a 5.566, b 6.825, c 19.315, α 90.2, β 90.0, γ 90.0
K 0.501 0.834 0.582
K 0.001 0.499 0.000
K 0.501 0.171 0.918
K 0.001 0.836 0.835
K 0.501 0.503 0.752
K 0.001 0.168 0.667
K 0.501 0.834 0.083
K 0.000 0.499 0.499
K 0.500 0.165 0.416
K 0.001 0.835 0.333
K 0.500 0.499 0.249
K 0.001 0.165 0.166
Ta 0.500 0.329 0.583
Ta 0.000 0.670 0.665
Ta 0.500 0.999 0.752
Ta 0.499 0.671 0.417
Nb 0.000 0.338 0.834
Nb 0.499 0.334 0.082
Nb 0.998 0.336 0.331
Nb 0.999 0.677 0.165
Ru 0.000 0.002 0.499
Ru 0.501 0.674 0.919
Ru 0.001 0.997 0.998
Ru 0.500 0.000 0.250
O 0.002 0.171 0.918
O 0.502 0.167 0.667
O 0.252 0.499 0.625
O 0.754 0.163 0.541
O 0.753 0.174 0.794
O 0.249 0.163 0.541
O 0.002 0.505 0.752
O 0.502 0.500 0.499
O 0.252 0.835 0.959
O 0.746 0.511 0.878
O 0.751 0.499 0.625
O 0.259 0.511 0.878
O 0.001 0.834 0.583
O 0.502 0.839 0.835
O 0.251 0.174 0.794
O 0.752 0.836 0.709
O 0.752 0.835 0.959
O 0.251 0.836 0.709
O 0.002 0.160 0.418
O 0.502 0.159 0.167
O 0.254 0.494 0.125
O 0.759 0.157 0.040
O 0.750 0.161 0.291
O 0.248 0.158 0.040
O 0.003 0.495 0.250
O 0.502 0.498 0.001
O 0.249 0.834 0.458
O 0.753 0.497 0.375
O 0.753 0.494 0.125
O 0.252 0.496 0.375
O 0.002 0.829 0.083
O 0.502 0.833 0.332
O 0.256 0.160 0.291
O 0.750 0.831 0.208
O 0.754 0.834 0.458
O 0.254 0.831 0.208
K has 12 O at 2.74–2.83 Å; Ta has 6 O at 1.95–2.02 Å; Nb has 6 O at 1.90–2.08 Å; Ru has 6 O at 1.89–2.00 Å.
Volume 12.23 Å³/atom. Energy +0.8 meV/atom.
By those neighbours, the K polyhedra share corners and faces with one another and form a three-dimensional network; the Ta polyhedra share corners with one another and form sheets; the Nb polyhedra share corners with one another and form isolated groups and chains; the Ru polyhedra share corners with one another and form isolated groups and chains. All the bonds between cations and anions together form a three-dimensional network.

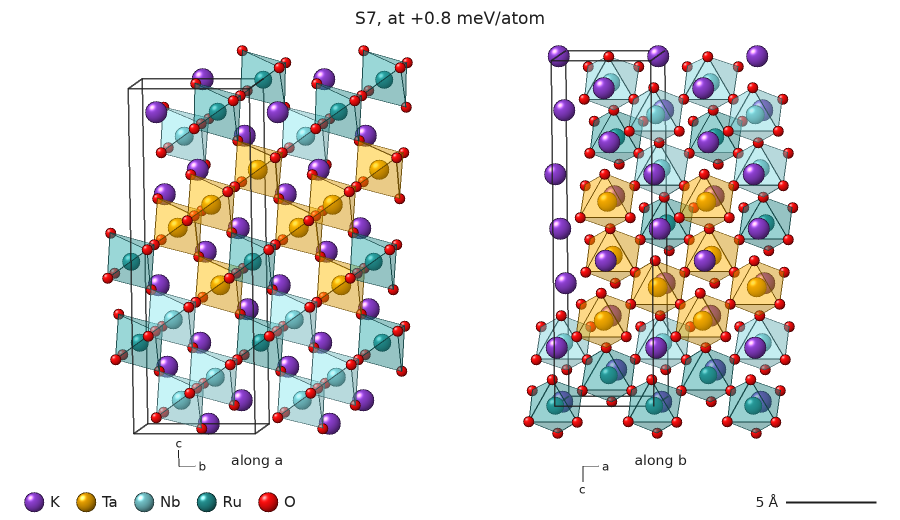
S7, at +0.8 meV/atom, seen along a (left) and along b (right), with its conventional cell outlined. Polyhedra are drawn round Ta, Nb and Ru, and the bonds of K are left out.

S8, with 60 atoms in the cell that was calculated:
Pm; a 6.829, b 5.571, c 19.313, α 90.0, β 90.1, γ 90.0
K 1b 0.837 0.500 0.583
K 1a 0.498 0.000 0.000
K 1b 0.170 0.500 0.918
K 1a 0.837 0.000 0.835
K 1b 0.505 0.500 0.752
K 1a 0.169 0.000 0.666
K 1b 0.833 0.500 0.083
K 1a 0.501 0.000 0.499
K 1b 0.168 0.500 0.416
K 1a 0.837 0.000 0.333
K 1b 0.498 0.500 0.249
K 1a 0.165 0.000 0.166
Ta 1b 0.334 0.500 0.583
Ta 1a 0.341 0.000 0.836
Ta 1a 0.673 0.000 0.666
Ta 1b 0.003 0.500 0.753
Nb 1b 0.336 0.500 0.083
Nb 1a 0.341 0.000 0.333
Nb 1b 0.679 0.500 0.418
Nb 1a 0.679 0.000 0.166
Ru 1a 0.005 0.000 0.500
Ru 1b 0.674 0.500 0.919
Ru 1a 0.996 0.000 0.998
Ru 1b 0.002 0.500 0.250
O 1a 0.169 0.000 0.917
O 1b 0.167 0.500 0.667
O 2c 0.499 0.749 0.624
O 2c 0.163 0.247 0.540
O 2c 0.173 0.249 0.792
O 1a 0.505 0.000 0.751
O 1b 0.499 0.500 0.498
O 2c 0.833 0.749 0.958
O 2c 0.509 0.254 0.877
O 1a 0.836 0.000 0.582
O 1b 0.838 0.500 0.835
O 2c 0.836 0.250 0.708
O 1a 0.159 0.000 0.417
O 1b 0.157 0.500 0.166
O 2c 0.492 0.749 0.124
O 2c 0.155 0.242 0.039
O 2c 0.158 0.254 0.290
O 1a 0.492 0.000 0.249
O 1b 0.496 0.500 0.000
O 2c 0.833 0.752 0.458
O 2c 0.495 0.249 0.374
O 1a 0.828 0.000 0.082
O 1b 0.831 0.500 0.332
O 2c 0.829 0.251 0.208
K has 12 O at 2.73–2.85 Å; Ta has 6 O at 1.95–2.01 Å; Nb has 6 O at 1.91–2.08 Å; Ru has 6 O at 1.89–2.00 Å.
Volume 12.25 Å³/atom. Energy +0.8 meV/atom.
By those neighbours, the K polyhedra share corners and faces with one another and form a three-dimensional network; the Ta polyhedra share corners with one another and form sheets; the Nb polyhedra share corners with one another and form chains; the Ru polyhedra share corners with one another and form isolated groups and chains. All the bonds between cations and anions together form a three-dimensional network.

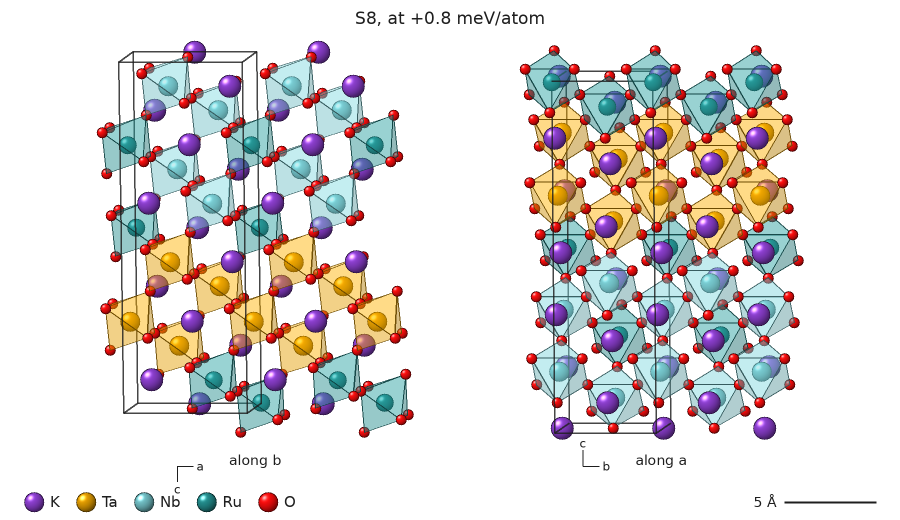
S8, at +0.8 meV/atom, seen along b (left) and along a (right), with its conventional cell outlined. Polyhedra are drawn round Ta, Nb and Ru, and the bonds of K are left out.

S9, with 60 atoms in the cell that was calculated:
Pm; a 6.820, b 5.561, c 19.308, α 90.0, β 90.2, γ 90.0
K 1b 0.833 0.500 0.582
K 1a 0.501 0.000 0.001
K 1b 0.172 0.500 0.918
K 1a 0.838 0.000 0.835
K 1b 0.505 0.500 0.752
K 1a 0.169 0.000 0.667
K 1b 0.835 0.500 0.083
K 1a 0.498 0.000 0.497
K 1b 0.165 0.500 0.413
K 1a 0.830 0.000 0.331
K 1b 0.501 0.500 0.248
K 1a 0.167 0.000 0.165
Ta 1a 0.003 0.000 0.497
Ta 1b 0.331 0.500 0.584
Ta 1a 0.342 0.000 0.836
Ta 1a 0.672 0.000 0.666
Nb 1b 0.000 0.500 0.753
Nb 1b 0.332 0.500 0.083
Nb 1b 0.662 0.500 0.414
Nb 1a 0.672 0.000 0.166
Ru 1b 0.675 0.500 0.920
Ru 1a 0.997 0.000 0.999
Ru 1a 0.327 0.000 0.329
Ru 1b 0.005 0.500 0.250
O 1a 0.170 0.000 0.917
O 1b 0.169 0.500 0.666
O 2c 0.502 0.750 0.624
O 2c 0.165 0.251 0.539
O 2c 0.175 0.250 0.793
O 1a 0.506 0.000 0.751
O 1b 0.497 0.500 0.496
O 2c 0.835 0.750 0.959
O 2c 0.511 0.255 0.878
O 1a 0.834 0.000 0.582
O 1b 0.840 0.500 0.835
O 2c 0.838 0.250 0.708
O 1a 0.162 0.000 0.413
O 1b 0.167 0.500 0.165
O 2c 0.500 0.750 0.124
O 2c 0.161 0.244 0.040
O 2c 0.165 0.250 0.289
O 1a 0.501 0.000 0.248
O 1b 0.500 0.500 0.000
O 2c 0.827 0.750 0.455
O 2c 0.489 0.244 0.370
O 1a 0.834 0.000 0.083
O 1b 0.831 0.500 0.331
O 2c 0.840 0.255 0.208
K has 12 O at 2.74–2.84 Å; Ta has 6 O at 1.93–2.04 Å; Nb has 6 O at 1.92–2.04 Å; Ru has 6 O at 1.92–2.00 Å.
Volume 12.20 Å³/atom. Energy +0.8 meV/atom.
By those neighbours, the K polyhedra share corners and faces with one another and form a three-dimensional network; the Ta polyhedra share corners with one another and form sheets; the Nb polyhedra share corners with one another and form isolated groups and chains; the Ru polyhedra share corners with one another and form chains. All the bonds between cations and anions together form a three-dimensional network.

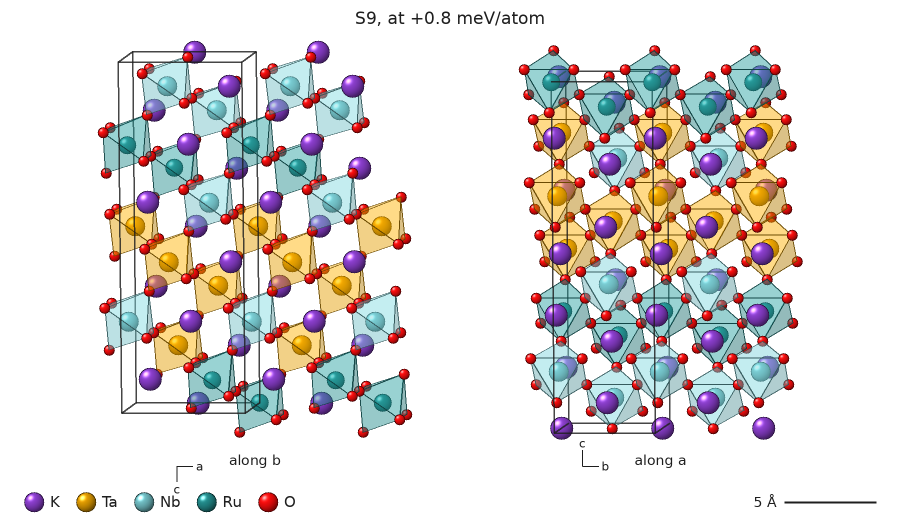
S9, at +0.8 meV/atom, seen along b (left) and along a (right), with its conventional cell outlined. Polyhedra are drawn round Ta, Nb and Ru, and the bonds of K are left out.

S10, with 60 atoms in the cell that was calculated:
P1; a 5.564, b 6.821, c 19.308, α 90.2, β 90.0, γ 90.0
K 0.503 0.167 0.167
K 0.003 0.169 0.417
K 0.503 0.503 0.500
K 0.003 0.501 0.250
K 0.504 0.835 0.334
K 0.002 0.837 0.084
K 0.501 0.165 0.665
K 0.002 0.171 0.919
K 0.501 0.503 0.002
K 0.001 0.498 0.748
K 0.501 0.835 0.834
K 0.001 0.833 0.582
Ta 0.003 0.667 0.918
Ta 0.503 0.333 0.833
Ta 0.002 0.999 0.749
Ta 0.502 0.663 0.664
Nb 0.504 0.003 0.003
Nb 0.010 0.670 0.418
Nb 0.512 0.334 0.333
Nb 0.010 0.999 0.248
Ru 0.002 0.342 0.086
Ru 0.503 0.661 0.166
Ru 0.001 0.328 0.581
Ru 0.503 0.008 0.501
O 0.251 0.502 0.126
O 0.243 0.179 0.045
O 0.751 0.503 0.126
O 0.742 0.825 0.207
O 0.001 0.507 0.002
O 0.500 0.838 0.085
O 0.253 0.844 0.460
O 0.245 0.505 0.376
O 0.740 0.845 0.460
O 0.755 0.178 0.045
O 0.997 0.835 0.334
O 0.499 0.172 0.417
O 0.245 0.165 0.292
O 0.253 0.827 0.208
O 0.748 0.165 0.291
O 0.747 0.505 0.376
O 0.999 0.167 0.167
O 0.500 0.498 0.250
O 0.245 0.493 0.623
O 0.251 0.169 0.541
O 0.755 0.493 0.623
O 0.749 0.830 0.707
O 0.000 0.504 0.500
O 0.500 0.833 0.583
O 0.250 0.842 0.960
O 0.251 0.504 0.876
O 0.749 0.842 0.960
O 0.751 0.169 0.541
O 0.000 0.836 0.834
O 0.500 0.173 0.919
O 0.250 0.167 0.792
O 0.251 0.829 0.707
O 0.750 0.167 0.792
O 0.749 0.505 0.876
O 0.001 0.164 0.666
O 0.500 0.498 0.749
K has 12 O at 2.74–2.83 Å; Ta has 6 O at 1.95–2.02 Å; Nb has 6 O at 1.90–2.09 Å; Ru has 6 O at 1.90–1.98 Å.
Volume 12.21 Å³/atom. Energy +0.8 meV/atom.
By those neighbours, the K polyhedra share corners and faces with one another and form a three-dimensional network; the Ta polyhedra share corners with one another and form sheets; the Nb polyhedra share corners with one another and form isolated groups and sheets; the Ru polyhedra share corners with one another and form chains. All the bonds between cations and anions together form a three-dimensional network.

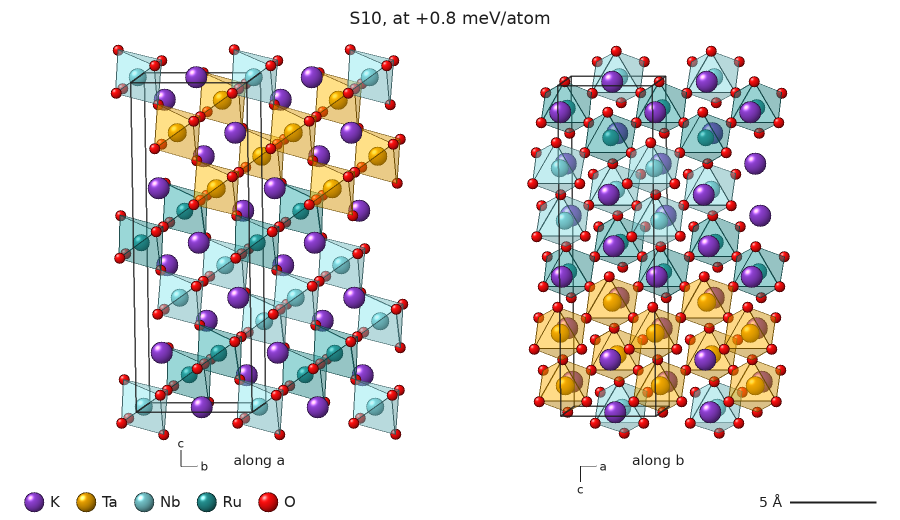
S10, at +0.8 meV/atom, seen along a (left) and along b (right), with its conventional cell outlined. Polyhedra are drawn round Ta, Nb and Ru, and the bonds of K are left out.

S11, with 60 atoms in the cell that was calculated:
P1; a 5.572, b 6.826, c 19.304, α 90.0, β 90.1, γ 90.1
K 0.488 0.165 0.415
K 0.988 0.500 0.997
K 0.488 0.829 0.079
K 0.989 0.164 0.162
K 0.488 0.496 0.245
K 0.988 0.832 0.330
K 0.487 0.167 0.913
K 0.987 0.499 0.498
K 0.487 0.835 0.581
K 0.986 0.166 0.664
K 0.486 0.501 0.748
K 0.987 0.836 0.831
Ta 0.486 0.671 0.415
Ta 0.986 0.334 0.331
Ta 0.485 0.001 0.246
Ta 0.981 0.672 0.665
Nb 0.985 0.665 0.162
Nb 0.480 0.669 0.915
Nb 0.480 0.332 0.582
Nb 0.978 0.331 0.831
Ru 0.986 0.000 0.497
Ru 0.488 0.325 0.078
Ru 0.987 0.005 0.998
Ru 0.483 0.000 0.748
O 0.990 0.828 0.079
O 0.490 0.829 0.329
O 0.241 0.497 0.372
O 0.742 0.833 0.456
O 0.742 0.824 0.203
O 0.238 0.832 0.456
O 0.991 0.491 0.245
O 0.492 0.496 0.497
O 0.239 0.164 0.038
O 0.736 0.488 0.119
O 0.739 0.497 0.372
O 0.249 0.486 0.118
O 0.990 0.162 0.414
O 0.490 0.159 0.162
O 0.240 0.823 0.203
O 0.741 0.160 0.288
O 0.739 0.164 0.038
O 0.239 0.160 0.288
O 0.991 0.834 0.580
O 0.491 0.838 0.830
O 0.244 0.503 0.872
O 0.748 0.842 0.956
O 0.737 0.835 0.706
O 0.237 0.840 0.956
O 0.992 0.500 0.747
O 0.491 0.501 0.996
O 0.239 0.163 0.538
O 0.742 0.498 0.622
O 0.744 0.503 0.872
O 0.242 0.499 0.622
O 0.990 0.169 0.914
O 0.490 0.163 0.664
O 0.242 0.836 0.706
O 0.738 0.166 0.788
O 0.747 0.160 0.538
O 0.246 0.164 0.788
K has 12 O at 2.75–2.85 Å; Ta has 6 O at 1.93–2.05 Å; Nb has 6 O at 1.91–2.09 Å; Ru has 6 O at 1.89–1.99 Å.
Volume 12.24 Å³/atom. Energy +0.9 meV/atom.
By those neighbours, the K polyhedra share corners and faces with one another and form a three-dimensional network; the Ta polyhedra share corners with one another and form isolated groups and sheets; the Nb polyhedra share corners with one another and form isolated groups and chains; the Ru polyhedra share corners with one another and form isolated groups and chains. All the bonds between cations and anions together form a three-dimensional network.

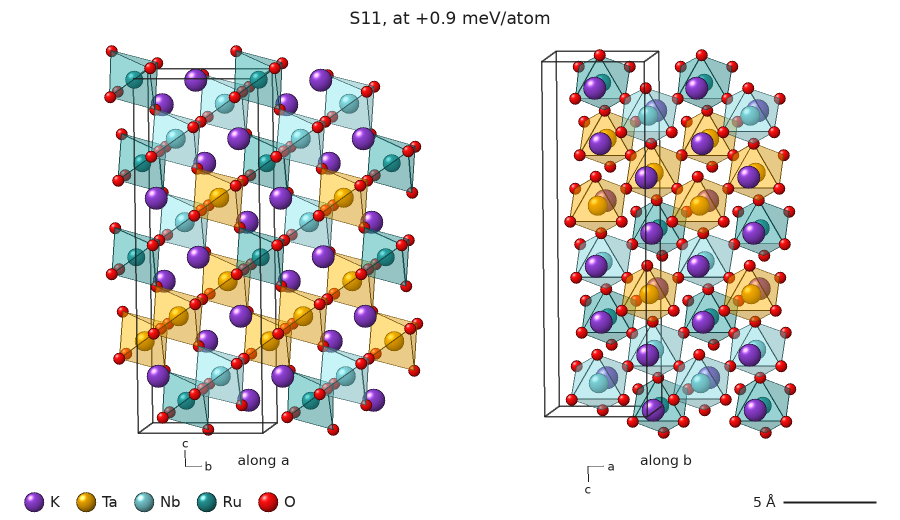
S11, at +0.9 meV/atom, seen along a (left) and along b (right), with its conventional cell outlined. Polyhedra are drawn round Ta, Nb and Ru, and the bonds of K are left out.

S12, with 30 atoms in the cell that was calculated:
Cm; a 9.684, b 5.566, c 13.663, α 90.0, β 90.4, γ 90.0
K 2a 0.339 0.000 0.332
K 2a 0.173 0.500 0.166
K 2a 0.006 0.000 0.496
K 2a 0.341 0.000 0.829
K 2a 0.173 0.500 0.661
K 2a 0.008 0.000 0.999
Ta 2a 0.178 0.500 0.912
Ta 2a 0.009 0.000 0.742
Nb 2a 0.177 0.500 0.412
Nb 2a 0.346 0.000 0.081
Ru 2a 0.008 0.000 0.248
Ru 2a 0.341 0.000 0.579
O 4b 0.086 0.249 0.332
O 4b 0.254 0.248 0.498
O 2a 0.337 0.500 0.332
O 4b 0.421 0.251 0.167
O 2a 0.165 0.000 0.169
O 2a 0.500 0.000 0.500
O 4b 0.087 0.250 0.831
O 4b 0.253 0.250 0.000
O 2a 0.339 0.500 0.831
O 4b 0.421 0.248 0.663
O 2a 0.173 0.000 0.663
O 2a 0.002 0.500 0.000
K has 12 O at 2.75–2.86 Å; Ta has 6 O at 1.91–2.09 Å; Nb has 6 O at 1.89–2.13 Å; Ru has 6 O at 1.87–2.02 Å.
Volume 12.28 Å³/atom. Energy +0.9 meV/atom.
By those neighbours, the K polyhedra share corners and faces with one another and form a three-dimensional network; the Ta polyhedra share corners with one another and form sheets; no two Nb share an anion; no two Ru share an anion. All the bonds between cations and anions together form a three-dimensional network.

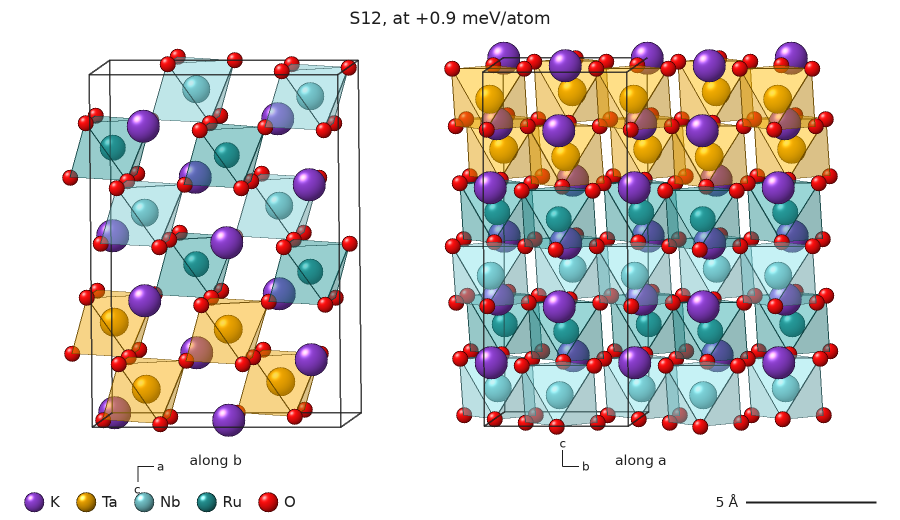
S12, at +0.9 meV/atom, seen along b (left) and along a (right), with its conventional cell outlined. Polyhedra are drawn round Ta, Nb and Ru, and the bonds of K are left out.

S13, with 30 atoms in the cell that was calculated:
C2/m; a 24.254, b 5.592, c 5.598, α 90.0, β 103.3, γ 90.0
K 4i 0.416 0.500 0.421
K 4i 0.085 0.500 0.083
K 4i 0.250 0.000 0.746
Ta 2d 0.000 0.500 0.500
Ta 2a 0.000 0.000 0.000
Nb 4i 0.168 0.000 0.146
Ru 4i 0.166 0.500 0.653
O 4i 0.084 0.000 0.087
O 8j 0.000 0.250 0.751
O 4i 0.416 0.000 0.416
O 4i 0.249 0.500 0.747
O 8j 0.167 0.255 0.423
O 8j 0.167 0.750 0.917
K has 12 O at 2.75–2.84 Å; Ta has 6 O at 1.98–1.99 Å; Nb has 6 O at 1.90–2.11 Å; Ru has 6 O at 1.88–2.03 Å.
Volume 12.31 Å³/atom. Energy +1.0 meV/atom.
By those neighbours, the K polyhedra share corners and faces with one another and form a three-dimensional network; the Ta polyhedra share corners with one another and form sheets; no two Nb share an anion; no two Ru share an anion. All the bonds between cations and anions together form a three-dimensional network.

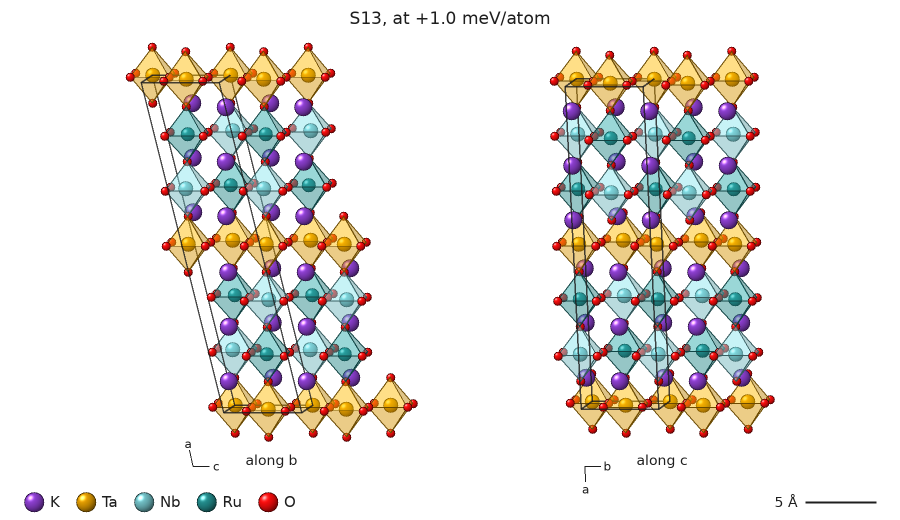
S13, at +1.0 meV/atom, seen along b (left) and along c (right), with its conventional cell outlined. Polyhedra are drawn round Ta, Nb and Ru, and the bonds of K are left out.

S14, with 60 atoms in the cell that was calculated:
P1; a 5.573, b 6.827, c 19.305, α 90.0, β 90.0, γ 90.0
K 0.502 0.835 0.582
K 0.001 0.498 0.000
K 0.501 0.169 0.918
K 0.001 0.835 0.835
K 0.502 0.503 0.752
K 0.002 0.168 0.667
K 0.501 0.832 0.083
K 0.004 0.500 0.499
K 0.504 0.164 0.416
K 0.004 0.833 0.333
K 0.504 0.496 0.250
K 0.001 0.162 0.166
Ta 0.507 0.330 0.582
Ta 0.005 0.666 0.667
Ta 0.505 0.999 0.751
Ta 0.006 0.668 0.167
Nb 0.005 0.334 0.836
Nb 0.505 0.332 0.082
Nb 0.015 0.328 0.333
Nb 0.515 0.669 0.416
Ru 0.007 0.999 0.500
Ru 0.501 0.674 0.919
Ru 0.001 0.993 0.999
Ru 0.506 0.998 0.249
O 0.999 0.170 0.918
O 0.499 0.169 0.668
O 0.250 0.501 0.625
O 0.752 0.166 0.541
O 0.749 0.175 0.794
O 0.247 0.165 0.541
O 0.999 0.507 0.752
O 0.497 0.502 0.500
O 0.250 0.834 0.959
O 0.741 0.512 0.878
O 0.749 0.502 0.625
O 0.253 0.510 0.878
O 0.000 0.837 0.582
O 0.499 0.839 0.835
O 0.247 0.174 0.794
O 0.750 0.838 0.709
O 0.750 0.834 0.959
O 0.248 0.838 0.709
O 0.998 0.163 0.417
O 0.499 0.158 0.167
O 0.248 0.493 0.125
O 0.753 0.157 0.041
O 0.743 0.159 0.290
O 0.241 0.156 0.040
O 0.996 0.495 0.250
O 0.498 0.497 0.001
O 0.243 0.838 0.459
O 0.744 0.498 0.375
O 0.748 0.494 0.125
O 0.244 0.498 0.375
O 0.999 0.828 0.083
O 0.498 0.833 0.333
O 0.251 0.162 0.291
O 0.747 0.831 0.209
O 0.751 0.835 0.459
O 0.252 0.830 0.209
K has 12 O at 2.74–2.84 Å; Ta has 6 O at 1.93–2.04 Å; Nb has 6 O at 1.90–2.08 Å; Ru has 6 O at 1.89–2.00 Å.
Volume 12.24 Å³/atom. Energy +1.0 meV/atom.
By those neighbours, the K polyhedra share corners and faces with one another and form a three-dimensional network; the Ta polyhedra share corners with one another and form isolated groups and sheets; the Nb polyhedra share corners with one another and form isolated groups and chains; the Ru polyhedra share corners with one another and form isolated groups and chains. All the bonds between cations and anions together form a three-dimensional network.

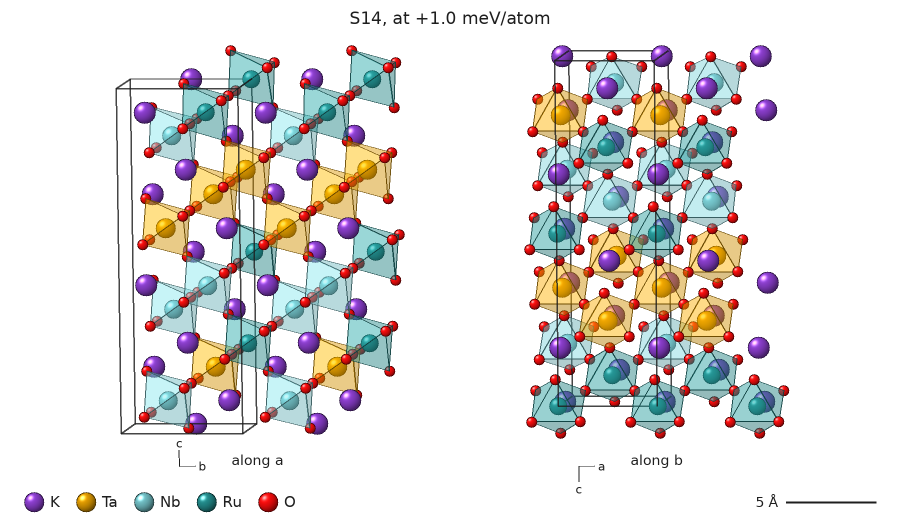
S14, at +1.0 meV/atom, seen along a (left) and along b (right), with its conventional cell outlined. Polyhedra are drawn round Ta, Nb and Ru, and the bonds of K are left out.
